# Field gradients and hyperfine fields at the nuclei: USb3Ir2, polymorph F1

USb3Ir2 is treated as an alloy, with no charges.

A nucleus with a spin above 1/2 isn't spherical, so its energy depends on its direction in the gradient of the electric field at its site. That gradient is a traceless tensor, zero at a cubic site, and comes mostly from the atom's own p and d electrons close to the nucleus. It is therefore a sensitive mark of how a site is bonded. Its principal values are ordered so that |Vxx| ≤ |Vyy| ≤ |Vzz|, and it is described by Vzz and the asymmetry η = |Vxx − Vyy|/|Vzz|. The sign of Vzz means little where η is near 1.

VASP finds the tensor from the all-electron density that the PAW method rebuilds inside each atom. The structures are held as they were relaxed in r²SCAN+rVV10, and the dispersion term, which hardly touches the density, is left out here. Each run is made in r²SCAN and again in LAK, a meta-GGA of another design, and the difference is the error bar. Each functional has its own zero of total energy, so the two energies can't be compared. The bar shows how far a value hangs on the functional, and leaves out the error of the structure, vibrations and spin–orbit coupling. Like atoms' values are averaged. A gradient under 0.005×10²¹ V/m² is within the numerical noise, and gets no η or coupling. 

The coupling C_Q = eQVzz/h sets the levels of H = h C_Q [3Iz² − I(I + 1) + η(Ix² − Iy²)]/(4I(2I − 1)), whose transitions in no magnetic field are the lines of quadrupole resonance. Nuclear constants, which are inputs: ¹²¹Sb, spin 5/2, Q = -543 mb; ¹⁹¹Ir, spin 3/2, Q = 816 mb.

In a magnet, the spin density at and around a nucleus gives it a field. The contact part has a share from the valence electrons and one from the core, which their exchange polarises. VASP estimates the core's share afterwards, and in PBE whatever the valence's functional. The field at an ion with a large moment also hangs strongly on how exchange is treated, so it is far less sure than the change between two meta-GGAs says. The core here is only what the PAW file freezes, so a semicore s shell that the file treats as valence counts in the valence share. The two shares have opposite signs at an ion with a large moment. The dipolar part, from the spin density round the nucleus, is a traceless tensor, of which the principal value of largest size is given. The orbital part is left out.

Ordering of polymorph F1: F1-1, C2/c, 24 atoms, standing for orderings with 100% of the polymorph's weight at 300 K. Taken as metals: USb3Ir2, U3Sb4Ir3, UIr3. Within 0.1 Å F1-1 has the symmetry P-31c, so small splittings between sites which that makes alike may be left over from the relaxation.

Spins in F1-1 are parallel (ferromagnetic), the lowest order found in this cell; in U3Sb4Ir3 are parallel (ferromagnetic), as relaxed, which need not be the lowest order; in UIr3 are parallel (ferromagnetic), as relaxed, which need not be the lowest order. The atoms of F1-1 stay where they were relaxed in another spin order, and ± leaves out relaxing them again. No phase here has a Hubbard U.

For reference, U3Sb4Ir3, Sb2Ir and UIr3 are relaxed in the same way and put through the same calculation. They made up the lowest mixture of competing phases at 0 K in the learned potential of the structure search. DFT may favour another mixture, so a sample that split could hold other phases, with other spectra.

Values at U are in VASP's tables but aren't used, since they hang on shells that this calculation treats poorly.

## USb3Ir2, polymorph F1, ordering F1-1

Within 0.02 Å its space group is C2/c, and its cell of 24 atoms has these vectors in Å, which fix x, y and z: a₁ = (0.0030, 0.0000, -7.1839); a₂ = (-9.1799, 0.0000, 0.0000); a₃ = (-4.5899, 7.9630, 0.0000). Each atom's number in VASP's tables for this cell (a supercell has its own), its site and its fractional coordinates are:

```
  1 Sb1   0.83571 0.05290 0.32826
  2 Sb2   0.33474 0.88548 0.41217
  3 Sb2   0.69359 0.64168 0.41238
  4 Sb1   0.69257 0.88647 0.67214
  5 Sb1   0.19257 0.55861 0.32786
  6 Sb3   0.33586 0.64150 0.91709
  7 Sb3   0.83586 0.55858 0.08291
  8 Sb3   0.69273 0.38087 0.91701
  9 Sb1   0.33571 0.38115 0.67174
 10 Sb2   0.19359 0.05406 0.58762
 11 Sb2   0.83474 0.29765 0.58783
 12 Sb3   0.19273 0.29788 0.08299
 13 Ir1   0.01481 0.81849 0.84739
 14 Ir1   0.01375 0.27309 0.84767
 15 Ir2   0.51402 0.11854 0.70225
 16 Ir2   0.01402 0.82079 0.29776
 17 Ir1   0.51375 0.12076 0.15233
 18 Ir1   0.51481 0.66588 0.15261
 19 Ir3   0.01420 0.30351 0.33262
 20 Ir3   0.51420 0.63613 0.66738
 21 U1    0.76478 0.96960 0.00023
 22 U2    0.51417 0.30283 0.33426
 23 U2    0.01417 0.63708 0.66574
 24 U1    0.26478 0.96983 0.99977
```

| Site | Atoms in the cell | Neighbours (within 1.2 times either atom's nearest, as they are or scaled by covalent radii, with no atom but hydrogen between; a cation among anions lists only those) |
| --- | --- | --- |
| Sb1 | 4 | 3 Ir at 2.62–2.71 Å; 1 Sb at 2.93 Å; 3 U at 3.28–3.74 Å |
| Sb2 | 4 | 3 Ir at 2.62–2.72 Å; 1 Sb at 2.92 Å; 3 U at 3.26–3.76 Å |
| Sb3 | 4 | 3 Ir at 2.62–2.71 Å; 1 Sb at 2.92 Å; 3 U at 3.28–3.76 Å |
| Ir1 | 4 | 4 Sb at 2.62–2.71 Å; 3 U at 2.89–3.01 Å |
| Ir2 | 2 | 4 Sb at 2.62–2.72 Å; 3 U at 2.93–2.98 Å |
| Ir3 | 2 | 6 Sb at 2.65 Å; 2 U at 3.59 Å |
| U1 | 2 | 6 Ir at 2.97–3.01 Å; 6 Sb at 3.49–3.51 Å; 2 U at 3.59 Å |
| U2 | 2 | 3 Ir at 2.89–2.93 Å; 6 Sb at 3.26–3.28 Å; 2 Ir at 3.59 Å; 6 Sb at 3.74–3.76 Å |

The main run is in r²SCAN, on a 6×5×5 mesh of k-points. Its settings, its last cycles and its gradients are:

```
ENCUT = 600
LASPH = True
EDIFF = 7.2e-06
ISMEAR = 0
SIGMA = 0.1
ISPIN = 2
METAGGA = R2SCAN
LEFG = True
LHYPERFINE = True
NGYROMAG = 1 1 1

       N       E                     dE             d eps       ncg     rms          rms(c)
DAV:  62    -0.106467221663E+04   -0.21260E-04   -0.70366E-05 47340   0.529E-02    0.127E-02
DAV:  63    -0.106467223548E+04   -0.18846E-04   -0.99068E-05 50625   0.439E-02    0.879E-03
DAV:  64    -0.106467223965E+04   -0.41686E-05   -0.13960E-05 37995   0.405E-02
   1 F= -.10646722E+04 E0= -.10646448E+04  d E =-.549330E-01  mag=    10.8281

Electric field gradients (V/A^2)
---------------------------------------------------------------------
 ion       V_xx      V_yy      V_zz      V_xy      V_xz      V_yz
---------------------------------------------------------------------
   1    -134.437   148.874   -14.437    25.928    47.768    41.563
   2      99.202   -85.858   -13.344  -112.141   -58.088   -27.338
   3      98.978   -85.778   -13.200   112.685   -58.230    26.799
   4    -135.262   149.916   -14.653    26.298    47.855    42.072
   5    -135.262   149.916   -14.654   -26.296    47.855   -42.072
   6      56.170   -42.023   -14.147   133.876    12.964    61.906
   7      56.170   -42.023   -14.147  -133.875    12.964   -61.906
   8      56.214   -42.027   -14.188  -133.717    12.563   -62.291
   9    -134.437   148.874   -14.436   -25.927    47.768   -41.563
  10      98.977   -85.779   -13.199  -112.683   -58.230   -26.799
  11      99.201   -85.859   -13.343   112.142   -58.088    27.338
  12      56.214   -42.027   -14.187   133.715    12.563    62.291
  13     206.349   -41.395  -164.954  -211.530    -6.003   -10.232
  14     204.479   -41.184  -163.295   209.844    -5.691    10.583
  15    -148.180   279.924  -131.744    -0.336    17.946     1.347
  16    -148.180   279.923  -131.743     0.337    17.946    -1.347
  17     204.479   -41.186  -163.294  -209.842    -5.691   -10.583
  18     206.348   -41.395  -164.953   211.533    -6.003    10.232
  19      10.625    14.488   -25.113    -0.422    -0.923     0.454
  20      10.625    14.489   -25.113     0.426    -0.923    -0.454
  21     -84.839   -87.180   172.019     1.078     1.718    -7.603
  22     -41.531   -59.697   101.228     0.459    -2.376     0.010
  23     -41.531   -59.697   101.228    -0.458    -2.376    -0.010
  24     -84.838   -87.180   172.019    -1.078     1.718     7.603
```

For an error bar it is repeated in LAK, on a 6×5×5 mesh of k-points. Its settings, its last cycles and its gradients are:

```
ENCUT = 600
LASPH = True
EDIFF = 7.2e-06
ISMEAR = 0
SIGMA = 0.1
ISPIN = 2
METAGGA = LAK
LEFG = True
LHYPERFINE = True
NGYROMAG = 1 1 1

       N       E                     dE             d eps       ncg     rms          rms(c)
DAV:  45     0.932170176587E+03    0.28728E-04   -0.24389E-04 58830   0.666E-02    0.767E-02
DAV:  46     0.932170128705E+03   -0.47882E-04   -0.55540E-05 48360   0.593E-02    0.604E-02
DAV:  47     0.932170127181E+03   -0.15246E-05   -0.14988E-05 36735   0.435E-02
   1 F= 0.93217013E+03 E0= 0.93219372E+03  d E =-.471948E-01  mag=    11.5347

Electric field gradients (V/A^2)
---------------------------------------------------------------------
 ion       V_xx      V_yy      V_zz      V_xy      V_xz      V_yz
---------------------------------------------------------------------
   1    -117.091   132.697   -15.606    22.360    42.340    39.166
   2      88.891   -74.779   -14.111   -98.769   -53.191   -23.080
   3      88.702   -74.828   -13.873    99.063   -53.269    22.658
   4    -117.948   133.702   -15.753    22.801    42.405    39.639
   5    -117.948   133.702   -15.754   -22.799    42.405   -39.639
   6      50.609   -35.651   -14.958   117.902    13.212    56.192
   7      50.609   -35.651   -14.958  -117.901    13.212   -56.192
   8      50.783   -35.695   -15.088  -117.712    12.846   -56.472
   9    -117.091   132.697   -15.605   -22.359    42.340   -39.166
  10      88.702   -74.829   -13.873   -99.061   -53.269   -22.658
  11      88.890   -74.780   -14.110    98.771   -53.191    23.080
  12      50.783   -35.695   -15.088   117.710    12.846    56.472
  13     199.793   -39.211  -160.582  -204.662    -4.858    -8.709
  14     197.882   -38.965  -158.917   202.921    -4.689     9.060
  15    -147.696   284.121  -136.425    -0.442    15.554     1.185
  16    -147.696   284.121  -136.426     0.445    15.555    -1.185
  17     197.882   -38.966  -158.916  -202.918    -4.689    -9.060
  18     199.792   -39.211  -160.581   204.665    -4.858     8.709
  19      13.172    16.901   -30.073    -0.390    -1.216     0.449
  20      13.172    16.900   -30.072     0.394    -1.216    -0.450
  21     -93.236   -85.419   178.655     0.545     0.537    -4.074
  22     -49.598   -61.529   111.128     0.405    -2.736     0.074
  23     -49.598   -61.530   111.128    -0.403    -2.736    -0.074
  24     -93.235   -85.420   178.655    -0.544     0.537     4.075
```

VASP's hyperfine couplings need a net moment, so for those the cell is run in r²SCAN with its spins parallel, as a strong field would leave them.

```
       N       E                     dE             d eps       ncg     rms          rms(c)
DAV:  62    -0.106467221663E+04   -0.21260E-04   -0.70366E-05 47340   0.529E-02    0.127E-02
DAV:  63    -0.106467223548E+04   -0.18846E-04   -0.99068E-05 50625   0.439E-02    0.879E-03
DAV:  64    -0.106467223965E+04   -0.41686E-05   -0.13960E-05 37995   0.405E-02
   1 F= -.10646722E+04 E0= -.10646448E+04  d E =-.549330E-01  mag=    10.8281
```

In r²SCAN, every nucleus was given a gyromagnetic ratio of 1 MHz/T, so a coupling in MHz, times half of the cell's moment of 10.828 μB, is a field in tesla.

```
Fermi contact (isotropic) hyperfine coupling parameter (MHz)
 -------------------------------------------------------------
  ion      A_pw      A_1PS     A_1AE     A_1c      A_tot
 -------------------------------------------------------------
   1       0.005     0.005     0.280    -0.000     0.279
   2       0.005     0.005     0.172    -0.001     0.172
   3       0.005     0.005     0.171    -0.001     0.171
   4       0.005     0.005     0.273    -0.001     0.273
   5       0.005     0.005     0.273    -0.001     0.273
   6       0.005     0.005     0.153    -0.001     0.153
   7       0.005     0.005     0.153    -0.001     0.153
   8       0.005     0.005     0.147    -0.001     0.147
   9       0.005     0.005     0.280    -0.000     0.279
  10       0.005     0.005     0.171    -0.001     0.171
  11       0.005     0.005     0.172    -0.001     0.172
  12       0.005     0.005     0.147    -0.001     0.147
  13      -0.039    -0.041     2.496    -0.014     2.499
  14      -0.039    -0.041     2.631    -0.013     2.634
  15      -0.040    -0.043     4.305    -0.010     4.307
  16      -0.040    -0.043     4.305    -0.010     4.307
  17      -0.039    -0.041     2.631    -0.013     2.634
  18      -0.039    -0.041     2.496    -0.014     2.499
  19       0.034     0.035    -2.019     0.014    -2.020
  20       0.034     0.035    -2.019     0.014    -2.020
  21       3.254     3.023   237.443   -58.141   237.673
  22       3.630     3.360   266.136   -65.236   266.406
  23       3.630     3.360   266.136   -65.236   266.406
  24       3.254     3.023   237.443   -58.141   237.673

Dipolar hyperfine coupling parameters (MHz)
 ---------------------------------------------------------------------
  ion      A_xx      A_yy      A_zz      A_xy      A_xz      A_yz
 ---------------------------------------------------------------------
   1      -0.133     0.013     0.120    -0.019    -0.006    -0.032
   2      -0.021    -0.106     0.127    -0.076     0.046    -0.025
   3      -0.020    -0.105     0.124     0.077     0.043     0.024
   4      -0.129     0.014     0.116    -0.018    -0.006    -0.030
   5      -0.129     0.014     0.116     0.018    -0.006     0.030
   6      -0.008    -0.107     0.115     0.057    -0.022    -0.007
   7      -0.008    -0.107     0.115    -0.057    -0.022     0.007
   8      -0.010    -0.104     0.114    -0.057    -0.024     0.008
   9      -0.133     0.013     0.120     0.019    -0.006     0.032
  10      -0.020    -0.105     0.124    -0.077     0.043    -0.024
  11      -0.021    -0.106     0.127     0.076     0.046     0.025
  12      -0.010    -0.104     0.114     0.057    -0.024    -0.008
  13       1.587    -0.381    -1.207    -1.731    -0.059    -0.124
  14       1.592    -0.382    -1.209     1.734    -0.054     0.127
  15      -1.435     2.741    -1.306    -0.001     0.118     0.007
  16      -1.435     2.741    -1.306     0.001     0.118    -0.007
  17       1.592    -0.382    -1.209    -1.734    -0.054    -0.127
  18       1.587    -0.381    -1.207     1.731    -0.059     0.124
  19       0.002     0.023    -0.026    -0.001    -0.011     0.000
  20       0.002     0.023    -0.026     0.001    -0.011    -0.000
  21      -1.017    -0.819     1.837    -0.018    -0.045     0.112
  22      -0.211    -0.019     0.230    -0.006     0.003    -0.004
  23      -0.211    -0.019     0.230     0.006     0.003     0.004
  24      -1.017    -0.819     1.837     0.018    -0.045    -0.112
```

VASP's hyperfine couplings need a net moment, so for those the cell is run in LAK with its spins parallel, as a strong field would leave them.

```
       N       E                     dE             d eps       ncg     rms          rms(c)
DAV:  45     0.932170176587E+03    0.28728E-04   -0.24389E-04 58830   0.666E-02    0.767E-02
DAV:  46     0.932170128705E+03   -0.47882E-04   -0.55540E-05 48360   0.593E-02    0.604E-02
DAV:  47     0.932170127181E+03   -0.15246E-05   -0.14988E-05 36735   0.435E-02
   1 F= 0.93217013E+03 E0= 0.93219372E+03  d E =-.471948E-01  mag=    11.5347
```

In LAK, every nucleus was given a gyromagnetic ratio of 1 MHz/T, so a coupling in MHz, times half of the cell's moment of 11.535 μB, is a field in tesla.

```
Fermi contact (isotropic) hyperfine coupling parameter (MHz)
 -------------------------------------------------------------
  ion      A_pw      A_1PS     A_1AE     A_1c      A_tot
 -------------------------------------------------------------
   1       0.008     0.008    -0.676    -0.002    -0.677
   2       0.007     0.008    -0.724    -0.002    -0.724
   3       0.007     0.008    -0.723    -0.002    -0.724
   4       0.008     0.008    -0.680    -0.002    -0.680
   5       0.008     0.008    -0.680    -0.002    -0.680
   6       0.008     0.008    -0.751    -0.003    -0.751
   7       0.008     0.008    -0.751    -0.003    -0.751
   8       0.008     0.008    -0.762    -0.003    -0.762
   9       0.008     0.008    -0.676    -0.002    -0.677
  10       0.007     0.008    -0.723    -0.002    -0.724
  11       0.007     0.008    -0.724    -0.002    -0.724
  12       0.008     0.008    -0.762    -0.003    -0.762
  13      -0.075    -0.084     6.800    -0.019     6.808
  14      -0.075    -0.084     7.023    -0.019     7.031
  15      -0.072    -0.081     9.152    -0.011     9.162
  16      -0.072    -0.081     9.152    -0.011     9.162
  17      -0.075    -0.084     7.023    -0.019     7.031
  18      -0.075    -0.084     6.800    -0.019     6.808
  19       0.027     0.032    -3.096     0.007    -3.101
  20       0.027     0.032    -3.096     0.007    -3.101
  21       3.152     2.978   253.902   -56.204   254.076
  22       3.296     3.166   224.059   -62.053   224.189
  23       3.296     3.166   224.059   -62.053   224.189
  24       3.152     2.978   253.902   -56.204   254.076

Dipolar hyperfine coupling parameters (MHz)
 ---------------------------------------------------------------------
  ion      A_xx      A_yy      A_zz      A_xy      A_xz      A_yz
 ---------------------------------------------------------------------
   1      -0.155     0.050     0.105     0.001    -0.011    -0.027
   2       0.020    -0.122     0.102    -0.104     0.042    -0.022
   3       0.021    -0.121     0.100     0.104     0.039     0.021
   4      -0.150     0.049     0.101     0.002    -0.011    -0.025
   5      -0.150     0.049     0.101    -0.002    -0.011     0.025
   6       0.003    -0.091     0.088     0.094    -0.015    -0.006
   7       0.003    -0.091     0.088    -0.094    -0.015     0.006
   8       0.000    -0.088     0.088    -0.094    -0.018     0.007
   9      -0.155     0.050     0.105    -0.001    -0.011     0.027
  10       0.021    -0.121     0.100    -0.104     0.039    -0.021
  11       0.020    -0.122     0.102     0.104     0.042     0.022
  12       0.000    -0.088     0.088     0.094    -0.018    -0.007
  13       2.186    -0.526    -1.660    -2.406    -0.052    -0.118
  14       2.189    -0.529    -1.661     2.408    -0.044     0.121
  15      -1.916     3.577    -1.661    -0.002     0.120     0.008
  16      -1.916     3.577    -1.661     0.002     0.120    -0.008
  17       2.189    -0.529    -1.661    -2.408    -0.044    -0.121
  18       2.186    -0.526    -1.660     2.406    -0.052     0.118
  19       0.029     0.050    -0.079    -0.001    -0.007     0.000
  20       0.029     0.050    -0.079     0.001    -0.007    -0.000
  21      -1.133    -1.150     2.283    -0.001    -0.045     0.043
  22      -0.065     0.132    -0.067    -0.007    -0.005     0.001
  23      -0.065     0.132    -0.067     0.007    -0.005    -0.001
  24      -1.133    -1.150     2.283     0.001    -0.045    -0.043
```

At Ir1, atom 13 of the table, the tensor's principal values are -151.12, -175.08 and 326.20 V/Å². As 1 V/Å² is 10²⁰ V/m², Vzz = 32.620×10²¹ V/m², and η = |-15.112 − (-17.508)|/32.620 = 0.07. Its coupling is C_Q = eQVzz/h = 0.02418 × (816) × (32.620) = 643.624 MHz.

| Site | Atoms | Vzz (10²¹ V/m²) | η |
| --- | --- | --- | --- |
| Sb1 | 4 | +16.405 ± 1.705 | 0.85 ± 0.04 |
| Sb2 | 4 | +16.224 ± 1.717 | 0.93 ± 0.04 |
| Sb3 | 4 | +16.207 ± 1.714 | 0.85 ± 0.04 |
| Ir1 | 4 | +32.620 ± 1.036 | 0.07 ± 0.01 |
| Ir2 | 2 | +27.993 ± 0.420 | 0.14 ± 0.02 |
| Ir3 | 2 | -2.514 ± 0.497 | 0.16 ± 0.03 |

| Site | Nucleus | C_Q (MHz) | Lines with no applied or hyperfine field (MHz) |
| --- | --- | --- | --- |
| Sb1 | ¹²¹Sb | -215.4 ± 22.4 | 51.6, 58.4 |
| Sb2 | ¹²¹Sb | -213.0 ± 22.5 | 53.8, 57.0 |
| Sb3 | ¹²¹Sb | -212.8 ± 22.5 | 51.0, 57.7 |
| Ir1 | ¹⁹¹Ir | +643.6 ± 20.4 | 322.1 |
| Ir2 | ¹⁹¹Ir | +552.3 ± 8.3 | 277.1 |
| Ir3 | ¹⁹¹Ir | -49.6 ± 9.8 | 24.9 |

A contact field is the valence coupling A_tot and the core's A_1c together. The table's values are r²SCAN's, but for its last column. At Ir2 the field is (4.307 + (-0.010)) × 5.414 = 23.26 T. A negative field opposes the cell's net magnetic moment. Moments are those inside a sphere round each atom.

| Site | Moment (μB) | Valence part (T) | Core part (T) | Contact field (T) | Largest dipolar part (T) | Contact field in LAK (T) |
| --- | --- | --- | --- | --- | --- | --- |
| Sb1 | -0.002 | +1.49 | +0.00 | +1.49 ± 5.42 | -0.72 | -3.92 |
| Sb2 | -0.002 | +0.93 | -0.01 | +0.92 ± 5.11 | -0.81 | -4.19 |
| Sb3 | -0.002 | +0.81 | -0.01 | +0.81 ± 5.19 | -0.71 | -4.38 |
| Ir1 | -0.051 | +13.90 | -0.07 | +13.82 ± 25.98 | +14.06 | +39.80 |
| Ir2 | -0.058 | +23.32 | -0.05 | +23.26 ± 29.51 | +14.84 | +52.78 |
| Ir3 | +0.052 | -10.94 | +0.08 | -10.86 ± 6.98 | -0.16 | -17.84 |

## U3Sb4Ir3, a competing phase

Within 0.02 Å its space group is I-43d, and its cell of 20 atoms has these vectors in Å, which fix x, y and z: a₁ = (-4.8093, 4.8093, 4.8093); a₂ = (4.8093, -4.8093, 4.8093); a₃ = (4.8093, 4.8093, -4.8093). Each atom's number in VASP's tables for this cell (a supercell has its own), its site and its fractional coordinates are:

```
  1 Sb1   0.50000 0.00000 0.82497
  2 Sb1   0.82497 0.50000 0.00000
  3 Sb1   0.00000 0.82497 0.50000
  4 Sb1   0.67503 0.67503 0.67503
  5 Sb1   0.32497 0.50000 0.00000
  6 Sb1   0.50000 0.00000 0.32497
  7 Sb1   0.00000 0.32497 0.50000
  8 Sb1   0.17503 0.17503 0.17503
  9 Ir1   0.87500 0.25000 0.12500
 10 Ir1   0.62500 0.75000 0.37500
 11 Ir1   0.12500 0.87500 0.25000
 12 Ir1   0.37500 0.62500 0.75000
 13 Ir1   0.25000 0.12500 0.87500
 14 Ir1   0.75000 0.37500 0.62500
 15 U1    0.37500 0.25000 0.62500
 16 U1    0.12500 0.75000 0.87500
 17 U1    0.62500 0.37500 0.25000
 18 U1    0.87500 0.12500 0.75000
 19 U1    0.25000 0.62500 0.37500
 20 U1    0.75000 0.87500 0.12500
```

| Site | Atoms in the cell | Neighbours (within 1.2 times either atom's nearest, as they are or scaled by covalent radii, with no atom but hydrogen between; a cation among anions lists only those) |
| --- | --- | --- |
| Sb1 | 8 | 3 Ir at 2.71 Å; 6 U at 3.29–3.37 Å |
| Ir1 | 6 | 4 Sb at 2.71 Å; 4 U at 2.95 Å |
| U1 | 6 | 4 Ir at 2.95 Å; 8 Sb at 3.29–3.37 Å |

The run in r²SCAN gave nothing, since a simpler run of the same cell had failed and this one wasn't tried.

The run in LAK gave nothing, since a simpler run of the same cell had failed and this one wasn't tried.

## Sb2Ir, a competing phase

Within 0.02 Å its space group is P21/c, and its cell of 12 atoms has these vectors in Å, which fix x, y and z: a₁ = (0.0000, -6.5769, 0.0000); a₂ = (-6.6265, 0.0000, -0.0099); a₃ = (2.8382, 0.0000, -6.1011). Each atom's number in VASP's tables for this cell (a supercell has its own), its site and its fractional coordinates are:

```
  1 Sb1   0.13373 0.14978 0.87802
  2 Sb1   0.63373 0.85022 0.62198
  3 Sb1   0.86627 0.85022 0.12198
  4 Sb1   0.36627 0.14978 0.37802
  5 Sb2   0.63717 0.34447 0.17830
  6 Sb2   0.13717 0.65553 0.32170
  7 Sb2   0.36283 0.65553 0.82170
  8 Sb2   0.86283 0.34447 0.67830
  9 Ir1   0.49908 0.27121 0.79056
 10 Ir1   0.99908 0.72879 0.70944
 11 Ir1   0.50092 0.72879 0.20944
 12 Ir1   0.00092 0.27121 0.29056
```

| Site | Atoms in the cell | Neighbours (within 1.2 times either atom's nearest, as they are or scaled by covalent radii, with no atom but hydrogen between; a cation among anions lists only those) |
| --- | --- | --- |
| Sb1 | 4 | 3 Ir at 2.68–2.69 Å; 1 Sb at 2.85 Å |
| Sb2 | 4 | 3 Ir at 2.61–2.62 Å; 1 Sb at 2.85 Å |
| Ir1 | 4 | 6 Sb at 2.61–2.69 Å |

The main run is in r²SCAN, on a 4×4×4 mesh of k-points. Its settings, its last cycles and its gradients are:

```
ENCUT = 600
LASPH = True
EDIFF = 2.4e-06
ISMEAR = 0
SIGMA = 0.03
METAGGA = R2SCAN
LEFG = True

       N       E                     dE             d eps       ncg     rms          rms(c)
DAV:  20    -0.422618001511E+03    0.23836E-05   -0.24458E-05  6680   0.258E-01    0.352E-02
DAV:  21    -0.422618009191E+03   -0.76798E-05   -0.52177E-05  7480   0.748E-02    0.166E-02
DAV:  22    -0.422618009313E+03   -0.12211E-06   -0.16092E-06  3984   0.712E-02
   1 F= -.42261801E+03 E0= -.42261801E+03  d E =-.322607E-37

Electric field gradients (V/A^2)
---------------------------------------------------------------------
 ion       V_xx      V_yy      V_zz      V_xy      V_xz      V_yz
---------------------------------------------------------------------
   1      40.570   -55.480    14.910   -84.377    -5.566    23.745
   2      40.570   -55.480    14.910    84.377    -5.566   -23.745
   3      40.570   -55.480    14.910   -84.377    -5.566    23.745
   4      40.570   -55.480    14.910    84.377    -5.566   -23.745
   5      37.201   -81.007    43.806    70.302   122.566   -87.193
   6      37.201   -81.007    43.806   -70.302   122.566    87.193
   7      37.201   -81.007    43.806    70.302   122.566   -87.193
   8      37.201   -81.007    43.806   -70.302   122.566    87.193
   9      28.480  -109.300    80.820    -7.252   104.922     2.251
  10      28.480  -109.300    80.820     7.252   104.922    -2.251
  11      28.480  -109.300    80.820    -7.252   104.922     2.251
  12      28.480  -109.300    80.820     7.252   104.922    -2.251
```

For an error bar it is repeated in LAK, on a 4×4×4 mesh of k-points. Its settings, its last cycles and its gradients are:

```
ENCUT = 600
LASPH = True
EDIFF = 2.4e-06
ISMEAR = 0
SIGMA = 0.03
METAGGA = LAK
LEFG = True

       N       E                     dE             d eps       ncg     rms          rms(c)
DAV:  18     0.427843709573E+03   -0.60956E-05   -0.22034E-06  4104   0.401E-02    0.223E-03
DAV:  19     0.427843687961E+03   -0.21612E-04   -0.21271E-06  4008   0.418E-02    0.260E-03
DAV:  20     0.427843689767E+03    0.18054E-05   -0.18563E-06  4008   0.353E-02
   1 F= 0.42784369E+03 E0= 0.42784369E+03  d E =-.361686E-43

Electric field gradients (V/A^2)
---------------------------------------------------------------------
 ion       V_xx      V_yy      V_zz      V_xy      V_xz      V_yz
---------------------------------------------------------------------
   1      35.339   -50.080    14.741   -69.514    -4.719    18.399
   2      35.339   -50.080    14.741    69.514    -4.719   -18.399
   3      35.339   -50.080    14.741   -69.514    -4.719    18.399
   4      35.339   -50.080    14.741    69.514    -4.719   -18.399
   5      30.944   -72.954    42.010    62.996   113.858   -77.427
   6      30.944   -72.954    42.010   -62.996   113.858    77.427
   7      30.944   -72.954    42.010    62.996   113.858   -77.427
   8      30.944   -72.954    42.010   -62.996   113.858    77.427
   9      27.170  -110.109    82.939    -8.678   110.454     2.276
  10      27.170  -110.109    82.939     8.678   110.454    -2.276
  11      27.170  -110.109    82.939    -8.678   110.454     2.276
  12      27.170  -110.109    82.939     8.678   110.454    -2.276
```

At Ir1, atom 9 of the table, the tensor's principal values are -52.60, -110.22 and 162.81 V/Å². As 1 V/Å² is 10²⁰ V/m², Vzz = 16.281×10²¹ V/m², and η = |-5.260 − (-11.022)|/16.281 = 0.35. Its coupling is C_Q = eQVzz/h = 0.02418 × (816) × (16.281) = 321.243 MHz.

| Site | Atoms | Vzz (10²¹ V/m²) | η |
| --- | --- | --- | --- |
| Sb1 | 4 | -10.715 ± 1.638 | 0.74 ± 0.04 |
| Sb2 | 4 | -19.301 ± 1.849 | 0.70 ± 0.03 |
| Ir1 | 4 | +16.281 ± 0.621 | 0.35 ± 0.04 |

| Site | Nucleus | C_Q (MHz) | Lines with no applied or hyperfine field (MHz) |
| --- | --- | --- | --- |
| Sb1 | ¹²¹Sb | +140.7 ± 21.5 | 31.1, 38.8 |
| Sb2 | ¹²¹Sb | +253.4 ± 24.3 | 54.5, 70.5 |
| Ir1 | ¹⁹¹Ir | +321.2 ± 12.2 | 163.9 |

## UIr3, a competing phase

Within 0.02 Å its space group is Pm-3m, and its cell of 4 atoms has these vectors in Å, which fix x, y and z: a₁ = (4.0188, 0.0000, 0.0000); a₂ = (0.0000, 4.0188, 0.0000); a₃ = (0.0000, 0.0000, 4.0188). Each atom's number in VASP's tables for this cell (a supercell has its own), its site and its fractional coordinates are:

```
  1 Ir1   0.00000 0.50000 0.50000
  2 Ir1   0.50000 0.00000 0.50000
  3 Ir1   0.50000 0.50000 0.00000
  4 U1    0.00000 0.00000 0.00000
```

| Site | Atoms in the cell | Neighbours (within 1.2 times either atom's nearest, as they are or scaled by covalent radii, with no atom but hydrogen between; a cation among anions lists only those) |
| --- | --- | --- |
| Ir1 | 3 | 8 Ir at 2.84 Å; 4 U at 2.84 Å |
| U1 | 1 | 12 Ir at 2.84 Å |

The main run is in r²SCAN, on a 10×10×10 mesh of k-points. Its settings, its last cycles and its gradients are:

```
ENCUT = 600
LASPH = True
EDIFF = 8e-07
ISMEAR = 0
SIGMA = 0.1
ISPIN = 2
METAGGA = R2SCAN
LEFG = True
LHYPERFINE = True
NGYROMAG = 1 1

       N       E                     dE             d eps       ncg     rms          rms(c)
DAV:  30    -0.241425206313E+03   -0.21561E-05   -0.15001E-06  7808   0.760E-03    0.226E-02
DAV:  31    -0.241425209441E+03   -0.31283E-05   -0.35789E-06 10132   0.129E-02    0.201E-02
DAV:  32    -0.241425209617E+03   -0.17587E-06   -0.49597E-06 11940   0.158E-02
   1 F= -.24142521E+03 E0= -.24141559E+03  d E =-.192326E-01  mag=    -0.4991

Electric field gradients (V/A^2)
---------------------------------------------------------------------
 ion       V_xx      V_yy      V_zz      V_xy      V_xz      V_yz
---------------------------------------------------------------------
   1    -121.006    60.503    60.503    -0.000     0.000     0.000
   2      60.503  -121.006    60.503     0.000    -0.000     0.000
   3      60.503    60.503  -121.006     0.000     0.000     0.000
   4       0.000     0.000    -0.000    -0.000    -0.000    -0.000
```

For an error bar it is repeated in LAK, on a 10×10×10 mesh of k-points. Its settings, its last cycles and its gradients are:

```
ENCUT = 600
LASPH = True
EDIFF = 8e-07
ISMEAR = 0
SIGMA = 0.1
ISPIN = 2
METAGGA = LAK
LEFG = True
LHYPERFINE = True
NGYROMAG = 1 1

       N       E                     dE             d eps       ncg     rms          rms(c)
DAV:  39     0.198221908949E+03   -0.83451E-05   -0.48850E-05 14232   0.429E-02    0.307E-02
DAV:  40     0.198221906180E+03   -0.27691E-05   -0.52829E-06 10308   0.123E-02    0.965E-03
DAV:  41     0.198221906614E+03    0.43375E-06   -0.25398E-06  7628   0.118E-02
   1 F= 0.19822191E+03 E0= 0.19823115E+03  d E =-.184845E-01  mag=     0.4240

Electric field gradients (V/A^2)
---------------------------------------------------------------------
 ion       V_xx      V_yy      V_zz      V_xy      V_xz      V_yz
---------------------------------------------------------------------
   1    -103.832    51.916    51.916    -0.000     0.000    -0.000
   2      51.916  -103.832    51.916    -0.000     0.000     0.000
   3      51.916    51.916  -103.832    -0.000     0.000     0.000
   4      -0.000    -0.000     0.000    -0.000     0.000    -0.000
```

At Ir1, atom 1 of the table, the tensor's principal values are 60.50, 60.50 and -121.01 V/Å². As 1 V/Å² is 10²⁰ V/m², Vzz = -12.101×10²¹ V/m², and η = |6.050 − (6.050)|/12.101 = 0.00. Its coupling is C_Q = eQVzz/h = 0.02418 × (816) × (-12.101) = -238.754 MHz.

| Site | Atoms | Vzz (10²¹ V/m²) | η |
| --- | --- | --- | --- |
| Ir1 | 3 | -12.101 ± 1.717 | 0.00 ± <0.01 |

| Site | Nucleus | C_Q (MHz) | Lines with no applied or hyperfine field (MHz) |
| --- | --- | --- | --- |
| Ir1 | ¹⁹¹Ir | -238.8 ± 33.9 | 119.4 |

No fields are given, since they need both runs, each with a net moment, by which VASP divides its couplings.

## Mössbauer parameters from our DFT code

A Mössbauer spectrum senses three things at a nucleus. The electrons' density there moves the centre of the lines, which is the isomer shift. An electric field gradient splits them through the nucleus's quadrupole moment, and a magnetic field splits them through its magnetic moment.

The VASP runs don't give the electrons' total density at a nucleus, so a second plane-wave program, our DFT code, was given the same cell and atomic positions for F1-1, U3Sb4Ir3 and Sb2Ir. It was set to use r²SCAN and HSE06, a cutoff of 500 eV, Gaussian smearing and no spin–orbit coupling, with the atoms held still. Its PAW datasets are its own defaults, not VASP's. It was given no Hubbard U. Spins in F1-1 and U3Sb4Ir3 were collinear and started from the same moments as in VASP's runs for the field gradients. HSE06 wasn't run for F1-1 and U3Sb4Ir3, as this study leaves it out for a phase that is taken as a metal and has more than 12 atoms in its cell.

Our DFT code returns values at every nucleus. Those at Sb, which this study treats as a Mössbauer element, are listed below, rounded and with the atoms numbered as in VASP's tables. The column 'density' is the electrons' density at the nucleus in e/Å³. The column 'spin' is the density of spin-up minus spin-down electrons there, inner shells included, in the same unit, and 'moment' is the atom's spin moment in μB. The last six columns are the Cartesian components of the electric field gradient in 10²¹ V/m².

```
F1-1, r²SCAN, 5×4×4 k-points, smearing of 0.1 eV
warnings on these values: gradients_without_spin_orbit, stability_check_not_made
atom site       density      spin  moment       xx       yy       zz       xy       xz       yz
   1 Sb1    1349213.913    0.1797  -0.002  -13.929   15.385   -1.456    2.882    4.752    4.381
   2 Sb2    1349214.323    0.0958  -0.001   10.394   -9.066   -1.328  -11.515   -6.000   -2.598
   3 Sb2    1349214.261    0.0950  -0.001   10.370   -9.055   -1.315   11.571   -6.015    2.543
   4 Sb1    1349213.826    0.1755  -0.002  -14.009   15.492   -1.482    2.921    4.759    4.433
   5 Sb1    1349213.826    0.1755  -0.002  -14.009   15.492   -1.482   -2.921    4.759   -4.433
   6 Sb3    1349213.849    0.0807  -0.002    5.616   -4.206   -1.410   13.955    1.506    6.294
   7 Sb3    1349213.849    0.0807  -0.002    5.616   -4.206   -1.410  -13.955    1.506   -6.294
   8 Sb3    1349213.909    0.0765  -0.002    5.621   -4.204   -1.416  -13.940    1.464   -6.332
   9 Sb1    1349213.913    0.1797  -0.002  -13.929   15.385   -1.456   -2.882    4.752   -4.381
  10 Sb2    1349214.261    0.0950  -0.001   10.370   -9.055   -1.315  -11.571   -6.015   -2.543
  11 Sb2    1349214.323    0.0958  -0.001   10.394   -9.066   -1.328   11.515   -6.000    2.598
  12 Sb3    1349213.909    0.0765  -0.002    5.621   -4.204   -1.416   13.940    1.464    6.332
```

```
U3Sb4Ir3, r²SCAN, 5×5×5 k-points, smearing of 0.1 eV
warnings on these values: gradients_without_spin_orbit, stability_check_not_made
atom site       density      spin  moment       xx       yy       zz       xy       xz       yz
   1 Sb1    1349208.103   -2.3078  -0.042    0.000    0.000    0.000   -5.985    5.985    5.985
   2 Sb1    1349208.103   -2.3078  -0.042    0.000    0.000    0.000    5.985    5.985   -5.985
   3 Sb1    1349208.103   -2.3078  -0.042    0.000    0.000    0.000    5.985   -5.985    5.985
   4 Sb1    1349208.103   -2.3078  -0.042    0.000    0.000    0.000   -5.985   -5.985   -5.985
   5 Sb1    1349208.103   -2.3078  -0.042    0.000    0.000    0.000    5.985    5.985   -5.985
   6 Sb1    1349208.103   -2.3078  -0.042    0.000    0.000    0.000   -5.985    5.985    5.985
   7 Sb1    1349208.103   -2.3078  -0.042    0.000    0.000    0.000    5.985   -5.985    5.985
   8 Sb1    1349208.103   -2.3078  -0.042    0.000    0.000    0.000   -5.985   -5.985   -5.985
```

```
Sb2Ir, r²SCAN, 3×3×3 k-points, smearing of 0.03 eV
warnings on these values: gradients_without_spin_orbit
atom site       density       xx       yy       zz       xy       xz       yz
   1 Sb1    1349220.909    4.183   -5.453    1.270   -8.931   -0.664    2.596
   2 Sb1    1349220.909    4.183   -5.453    1.270    8.931   -0.664   -2.596
   3 Sb1    1349220.909    4.183   -5.453    1.270   -8.931   -0.664    2.596
   4 Sb1    1349220.909    4.183   -5.453    1.270    8.931   -0.664   -2.596
   5 Sb2    1349222.182    3.893   -8.304    4.411    7.209   12.706   -9.009
   6 Sb2    1349222.182    3.893   -8.304    4.411   -7.209   12.706    9.009
   7 Sb2    1349222.182    3.893   -8.304    4.411    7.209   12.706   -9.009
   8 Sb2    1349222.182    3.893   -8.304    4.411   -7.209   12.706    9.009

Sb2Ir, HSE06, 3×3×3 k-points, smearing of 0.03 eV
warnings on these values: gradients_without_spin_orbit
atom site       density       xx       yy       zz       xy       xz       yz
   1 Sb1    1347963.064    4.599   -5.958    1.359  -10.375   -0.888    3.384
   2 Sb1    1347963.064    4.599   -5.958    1.359   10.375   -0.888   -3.384
   3 Sb1    1347963.064    4.599   -5.958    1.359  -10.375   -0.888    3.384
   4 Sb1    1347963.064    4.599   -5.958    1.359   10.375   -0.888   -3.384
   5 Sb2    1347966.000    4.217   -9.987    5.769    8.577   15.213  -10.120
   6 Sb2    1347966.000    4.217   -9.987    5.769   -8.577   15.213   10.120
   7 Sb2    1347966.000    4.217   -9.987    5.769    8.577   15.213  -10.120
   8 Sb2    1347966.000    4.217   -9.987    5.769   -8.577   15.213   10.120
```

The warning gradients_without_spin_orbit means that spin–orbit coupling, which was left out, can change the field gradients at and near heavy atoms. The warning stability_check_not_made means that the run didn't test whether a lower electronic state lies close to the one that it found.

Where a site has several atoms, its value is their mean. Where r²SCAN gives a and HSE06 gives b, the result is (a + b)/2 ± |a − b|/2. That ± shows how much the choice of functional matters. It leaves out any error that both runs share, such as from the structure or from the atoms' vibrations. A value that rests on one functional names it and has no ±, which doesn't make it more certain.

The isomer shift between two sites of one isotope is δ = α Δρ, where Δρ is the difference between the electrons' densities at their nuclei. The factor α depends on how the nucleus's size changes when it is excited, and can have either sign. These runs don't give α, so no shift is stated in mm/s, and whether a spectrometer would resolve two sites is left open. The ratios between one element's differences in density are still those between its differences in isomer shift. A measured line also moves with the atoms' vibrations (the second-order Doppler shift), which isn't included.

Nearly all of the density at a nucleus comes from the innermost shells, which bonding hardly changes, and its total depends on the functional. So a difference is only taken within one functional, from a calculated site that serves as the element's zero. The zero for Sb is Sb1 of Sb2Ir. There r²SCAN's total minus HSE06's is 1349220.909 − 1347963.064 = +1257.845 e/Å³.

| Phase | Site | Atoms | r²SCAN | HSE06 | Density difference Δρ (e/Å³) |
| --- | --- | --- | --- | --- | --- |
| F1-1 | Sb1 | 4 | 1349213.870 − 1349220.909 = -7.039 | none | -7.04 (r²SCAN) |
| F1-1 | Sb2 | 4 | 1349214.292 − 1349220.909 = -6.617 | none | -6.62 (r²SCAN) |
| F1-1 | Sb3 | 4 | 1349213.879 − 1349220.909 = -7.030 | none | -7.03 (r²SCAN) |
| U3Sb4Ir3 | Sb1 | 8 | 1349208.103 − 1349220.909 = -12.806 | none | -12.81 (r²SCAN) |
| Sb2Ir | Sb1 | 4 | 1349220.909 − 1349220.909 = +0.000 | 1347963.064 − 1347963.064 = +0.000 | 0 (by definition) |
| Sb2Ir | Sb2 | 4 | 1349222.182 − 1349220.909 = +1.273 | 1347966.000 − 1347963.064 = +2.936 | +2.10 ± 0.83 |

Among the sites of Sb in F1-1, Sb1 and Sb2 lie farthest apart in density, and so in isomer shift. Their difference is 1349213.870 − 1349214.292 = -0.422 e/Å³ in r²SCAN. Between F1-1 and a competing phase, the two sites of Sb in the table that an isomer shift would separate least are Sb1 of F1-1 and Sb1 of U3Sb4Ir3. Their difference is 1349213.870 − 1349208.103 = +5.767 e/Å³ in r²SCAN.

The field gradient sets the quadrupole splitting, and our DFT code's is a second program's value to set beside VASP's. Each atom's tensor above is diagonalised by itself, and the site's eigenvalues are named so that |Vzz| ≥ |Vyy| ≥ |Vxx|. The asymmetry is η = (Vxx − Vyy)/Vzz. The eigenvalues are in 10²¹ V/m².

| Phase | Site | Functional | Vxx | Vyy | Vzz | η |
| --- | --- | --- | --- | --- | --- | --- |
| F1-1 | Sb1 | r²SCAN | -1.400 | -15.634 | +17.035 | (-1.400 − (-15.634))/17.035 = 0.836 |
| F1-1 | Sb2 | r²SCAN | -0.746 | -16.099 | +16.845 | (-0.746 − (-16.099))/16.845 = 0.911 |
| F1-1 | Sb3 | r²SCAN | -1.364 | -15.468 | +16.832 | (-1.364 − (-15.468))/16.832 = 0.838 |
| U3Sb4Ir3 | Sb1 | r²SCAN | +5.985 | +5.985 | -11.970 | (5.985 − 5.985)/(-11.970) = 0.000 |
| Sb2Ir | Sb1 | r²SCAN | +1.138 | +9.938 | -11.076 | (1.138 − 9.938)/(-11.076) = 0.795 |
| Sb2Ir | Sb1 | HSE06 | +1.144 | +11.599 | -12.744 | (1.144 − 11.599)/(-12.744) = 0.820 |
| Sb2Ir | Sb2 | r²SCAN | +2.955 | +16.957 | -19.911 | (2.955 − 16.957)/(-19.911) = 0.703 |
| Sb2Ir | Sb2 | HSE06 | +3.016 | +20.309 | -23.326 | (3.016 − 20.309)/(-23.326) = 0.741 |

Taken together, the runs give these gradients.

| Phase | Site | Atoms | Vzz (10²¹ V/m²) | η |
| --- | --- | --- | --- | --- |
| F1-1 | Sb1 | 4 | +17.04 (r²SCAN) | 0.84 (r²SCAN) |
| F1-1 | Sb2 | 4 | +16.84 (r²SCAN) | 0.91 (r²SCAN) |
| F1-1 | Sb3 | 4 | +16.83 (r²SCAN) | 0.84 (r²SCAN) |
| U3Sb4Ir3 | Sb1 | 8 | -11.97 (r²SCAN) | 0.00 (r²SCAN) |
| Sb2Ir | Sb1 | 4 | -11.91 ± 0.83 | 0.81 ± 0.01 |
| Sb2Ir | Sb2 | 4 | -21.62 ± 1.71 | 0.72 ± 0.02 |

A spin density s at the nucleus makes the Fermi contact field B = (2/3) μ₀ μB s, which splits the lines magnetically while the spins are ordered. With SciPy's physical constants, 1 e/Å³ gives (2/3) × 1.25664×10⁻⁶ T m/A × 9.27401×10⁻²⁴ A m² × 10³⁰ m⁻³ = 7.769 T. No site here shows a moment of at least 0.5 μB on each atom in every run to give its field a direction, so only the size of s is used, and the field is written with no sign.

| Phase | Site | Atoms | Cell's starting spins | r²SCAN | Contact field (T) |
| --- | --- | --- | --- | --- | --- |
| F1-1 | Sb1 | 4 | parallel | 7.769 × 0.1776 = 1.38 | 1.4 (r²SCAN) |
| F1-1 | Sb2 | 4 | parallel | 7.769 × 0.0954 = 0.74 | 0.7 (r²SCAN) |
| F1-1 | Sb3 | 4 | parallel | 7.769 × 0.0786 = 0.61 | 0.6 (r²SCAN) |
| U3Sb4Ir3 | Sb1 | 8 | parallel | 7.769 × 2.3078 = 17.93 | 17.9 (r²SCAN) |

This is only the contact part of the hyperfine field. A measured splitting also holds the orbital and dipolar parts, which aren't included here. There is no row for Sb2Ir, which ran without spin.

## Pictures

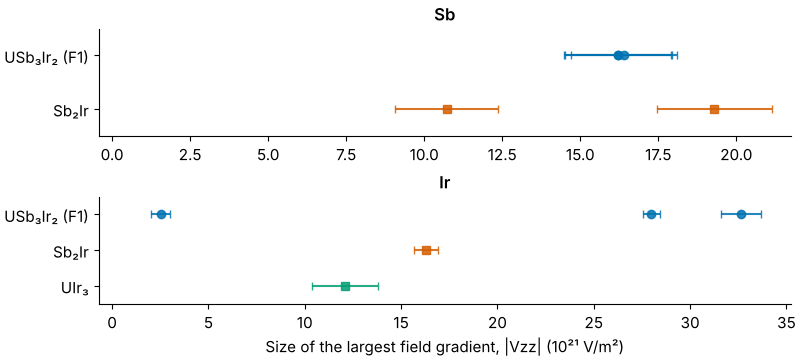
The size of the largest principal field gradient, |Vzz|, at each site of USb3Ir2 (F1), as circles, and of its competing phases, as squares, in VASP's r²SCAN. A bar is the change to LAK. Each element has its own scale.

Each is the whole time from the start to the converged result. Like runs can differ several times over from one machine to another.

```
Our DFT code, r²SCAN, densities at the nuclei, USb3Ir2 (F1-1), 24 atoms, 500 eV, 5×4×4 k-points: 14.0 min on 16 virtual CPU cores (Intel(R) Xeon(R) Processor @ 2.50GHz)
Our DFT code, r²SCAN, densities at the nuclei, U3Sb4Ir3, 20 atoms, 500 eV, 5×5×5 k-points: 3.0 min on 16 virtual CPU cores (Intel(R) Xeon(R) Processor @ 2.50GHz)
Our DFT code, r²SCAN, densities at the nuclei, Sb2Ir, 12 atoms, 500 eV, 3×3×3 k-points: 0.07 min on 16 virtual CPU cores (Intel(R) Xeon(R) Processor @ 2.70GHz)
Our DFT code, HSE06, densities at the nuclei, Sb2Ir, 12 atoms, 500 eV, 3×3×3 k-points: 0.62 min on 16 virtual CPU cores (Intel(R) Xeon(R) Processor)
```

## Warnings and later runs

These are from the report's output for this calculation, and apply here too.

Warning: VASP freezes the atoms' inner shells, so their response is missing from its field gradients, and from their ±. In tests with a second program, our DFT code, freezing them usually left the gradients too small at Sb, often by more than such a ±. Any quadrupole coupling, splitting or resonance there would share that error.

Further known sources of error: the PAW files or their frozen cores.
